# Thermoelectric transport: Zn4HI7, polymorph S24

The bands are VASP's, in r²SCAN, with a Hubbard U where the polymorph has one.

The nominal charges in Zn4HI7 are Zn +2, H -1 and I -1.

## Thermoelectric transport in Zn4HI7 (S24)

The values are those of state S24, which stands for the polymorph. The bands, and any rates of scattering, are those of the calculation of the carriers.

### From the bands alone

The Seebeck coefficient S is the mean entropy that a carrier takes with it, over its charge. It depends on how the time between collisions changes with energy, and not on its size, so with few carriers, all of one kind, the bands nearly settle it. Rigid bands are filled to each doping. Two simple models show how much it hangs on the scattering: one time for all carriers, and a rate in proportion to the density of states, as sound waves give. σ/τ is the conductivity for each second of that one time. A mean S is tr(σS)/tr σ, in which each direction counts by its conductivity, so off-diagonal terms can put it outside the three entries shown. The second model's rate can turn the sign of S, which is that model's doing and no prediction. Where heat excites about as many carriers as the doping gives, electrons and holes cancel in S, which then hangs on the gap and on the ratio of their times.

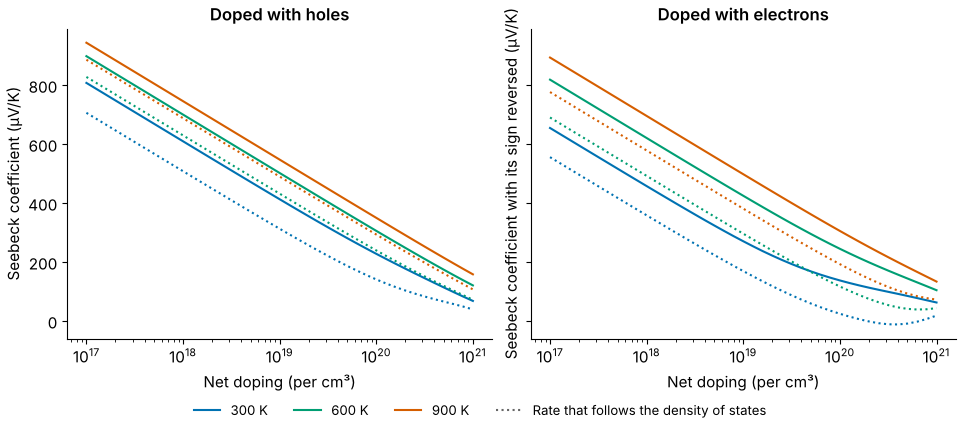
The Seebeck coefficient of Zn4HI7 (S24) from its bands alone, for grains side by side. Solid lines give every carrier the same time between collisions, and dotted ones a rate of scattering in proportion to the density of states.

With holes, BoltzTraP2's sums give the following, with S in μV/K:

| T (K) | Net doping per cm³ | Fermi level into the band (eV) | S xx | S yy | S zz | Mean S | Mean S in the second model | σ/τ (S/(m s)) |
| --- | --- | --- | --- | --- | --- | --- | --- | --- |
| 300 | 10¹⁷ | −0.175 | +812 | +827 | +770 | +808 | +706 | 1.43×10¹⁵ |
| 300 | 3×10¹⁷ | −0.146 | +718 | +733 | +676 | +713 | +612 | 4.28×10¹⁵ |
| 300 | 10¹⁸ | −0.115 | +614 | +629 | +572 | +610 | +508 | 1.43×10¹⁶ |
| 300 | 3×10¹⁸ | −0.086 | +520 | +535 | +478 | +516 | +414 | 4.27×10¹⁶ |
| 300 | 10¹⁹ | −0.055 | +418 | +432 | +375 | +413 | +313 | 1.41×10¹⁷ |
| 300 | 3×10¹⁹ | −0.025 | +327 | +340 | +282 | +322 | +225 | 4.17×10¹⁷ |
| 300 | 10²⁰ | +0.011 | +233 | +244 | +184 | +228 | +141 | 1.33×10¹⁸ |
| 300 | 3×10²⁰ | +0.050 | +156 | +161 | +99 | +149 | +85 | 3.64×10¹⁸ |
| 300 | 10²¹ | +0.114 | +74 | +71 | +40 | +68 | +39 | 9.58×10¹⁸ |
| 600 | 10¹⁷ | −0.421 | +903 | +905 | +872 | +899 | +828 | 9.83×10¹⁴ |
| 600 | 3×10¹⁷ | −0.364 | +808 | +810 | +778 | +804 | +734 | 2.95×10¹⁵ |
| 600 | 10¹⁸ | −0.302 | +704 | +706 | +674 | +700 | +630 | 9.82×10¹⁵ |
| 600 | 3×10¹⁸ | −0.245 | +610 | +612 | +580 | +606 | +535 | 2.95×10¹⁶ |
| 600 | 10¹⁹ | −0.183 | +506 | +508 | +476 | +502 | +432 | 9.80×10¹⁶ |
| 600 | 3×10¹⁹ | −0.125 | +412 | +414 | +383 | +408 | +339 | 2.92×10¹⁷ |
| 600 | 10²⁰ | −0.060 | +310 | +311 | +282 | +306 | +240 | 9.52×10¹⁷ |
| 600 | 3×10²⁰ | +0.003 | +218 | +218 | +197 | +215 | +155 | 2.70×10¹⁸ |
| 600 | 10²¹ | +0.088 | +122 | +119 | +128 | +121 | +72 | 7.50×10¹⁸ |
| 900 | 10¹⁷ | −0.693 | +945 | +944 | +946 | +944 | +887 | 7.09×10¹⁴ |
| 900 | 3×10¹⁷ | −0.608 | +850 | +850 | +851 | +850 | +792 | 2.13×10¹⁵ |
| 900 | 10¹⁸ | −0.515 | +746 | +746 | +748 | +746 | +688 | 7.09×10¹⁵ |
| 900 | 3×10¹⁸ | −0.430 | +652 | +651 | +653 | +651 | +594 | 2.12×10¹⁶ |
| 900 | 10¹⁹ | −0.336 | +548 | +548 | +550 | +548 | +490 | 7.07×10¹⁶ |
| 900 | 3×10¹⁹ | −0.250 | +454 | +453 | +456 | +453 | +396 | 2.11×10¹⁷ |
| 900 | 10²⁰ | −0.155 | +350 | +350 | +354 | +350 | +293 | 6.93×10¹⁷ |
| 900 | 3×10²⁰ | −0.065 | +257 | +256 | +265 | +257 | +202 | 1.99×10¹⁸ |
| 900 | 10²¹ | +0.045 | +156 | +155 | +180 | +158 | +107 | 5.79×10¹⁸ |

With four different tenths of the k-points left out of the fit, the mean S at 300 K and 10¹⁹ holes per cm³ is +413.0, +414.2, +413.8 and +412.8.

With electrons, BoltzTraP2's sums give the following, with S in μV/K:

| T (K) | Net doping per cm³ | Fermi level into the band (eV) | S xx | S yy | S zz | Mean S | Mean S in the second model | σ/τ (S/(m s)) |
| --- | --- | --- | --- | --- | --- | --- | --- | --- |
| 300 | 10¹⁷ | −0.128 | −660 | −661 | −663 | −655 | −556 | 4.59×10¹⁵ |
| 300 | 3×10¹⁷ | −0.099 | −565 | −567 | −569 | −561 | −462 | 1.38×10¹⁶ |
| 300 | 10¹⁸ | −0.068 | −463 | −464 | −466 | −458 | −359 | 4.57×10¹⁶ |
| 300 | 3×10¹⁸ | −0.038 | −371 | −373 | −374 | −366 | −266 | 1.36×10¹⁷ |
| 300 | 10¹⁹ | −0.004 | −276 | −278 | −280 | −271 | −169 | 4.37×10¹⁷ |
| 300 | 3×10¹⁹ | +0.032 | −203 | −206 | −205 | −196 | −91 | 1.21×10¹⁸ |
| 300 | 10²⁰ | +0.079 | −145 | −150 | −133 | −138 | −25 | 3.33×10¹⁸ |
| 300 | 3×10²⁰ | +0.130 | −108 | −113 | −68 | −101 | +11 | 7.51×10¹⁸ |
| 300 | 10²¹ | +0.202 | −66 | −71 | −25 | −63 | −18 | 1.70×10¹⁹ |
| 600 | 10¹⁷ | −0.347 | −828 | −835 | −797 | −819 | −691 | 2.63×10¹⁵ |
| 600 | 3×10¹⁷ | −0.290 | −733 | −740 | −702 | −724 | −596 | 7.90×10¹⁵ |
| 600 | 10¹⁸ | −0.228 | −630 | −637 | −599 | −621 | −492 | 2.63×10¹⁶ |
| 600 | 3×10¹⁸ | −0.171 | −535 | −543 | −505 | −527 | −398 | 7.87×10¹⁶ |
| 600 | 10¹⁹ | −0.108 | −434 | −441 | −402 | −425 | −296 | 2.60×10¹⁷ |
| 600 | 3×10¹⁹ | −0.049 | −343 | −351 | −311 | −335 | −206 | 7.57×10¹⁷ |
| 600 | 10²⁰ | +0.019 | −252 | −260 | −217 | −245 | −117 | 2.33×10¹⁸ |
| 600 | 3×10²⁰ | +0.089 | −180 | −187 | −140 | −174 | −56 | 6.02×10¹⁸ |
| 600 | 10²¹ | +0.186 | −105 | −112 | −79 | −105 | −44 | 1.55×10¹⁹ |
| 900 | 10¹⁷ | −0.600 | −898 | −905 | −871 | −894 | −777 | 1.90×10¹⁵ |
| 900 | 3×10¹⁷ | −0.515 | −804 | −811 | −776 | −800 | −682 | 5.71×10¹⁵ |
| 900 | 10¹⁸ | −0.422 | −700 | −707 | −673 | −696 | −579 | 1.90×10¹⁶ |
| 900 | 3×10¹⁸ | −0.336 | −605 | −613 | −578 | −601 | −484 | 5.70×10¹⁶ |
| 900 | 10¹⁹ | −0.242 | −502 | −509 | −475 | −498 | −381 | 1.89×10¹⁷ |
| 900 | 3×10¹⁹ | −0.156 | −409 | −416 | −382 | −405 | −289 | 5.62×10¹⁷ |
| 900 | 10²⁰ | −0.059 | −309 | −316 | −283 | −306 | −193 | 1.81×10¹⁸ |
| 900 | 3×10²⁰ | +0.036 | −222 | −229 | −199 | −220 | −119 | 5.02×10¹⁸ |
| 900 | 10²¹ | +0.161 | −132 | −138 | −127 | −134 | −73 | 1.40×10¹⁹ |

With four different tenths of the k-points left out of the fit, the mean S at 300 K and 10¹⁹ electrons per cm³ is −270.2, −270.4, −271.4 and −270.4.

### With calculated scattering

The power factor S²σ needs the time between collisions, which the calculation of the mobility gave state by state. The figure of merit is zT = S²σT/(κₑ + κₗ), where κₑ is the heat that the carriers conduct and κₗ the lattice's. The means are for grains side by side, which is the most that a polycrystal can conduct. In their Seebeck coefficient each direction counts by its conductivity, whereas AMSET's printout, shown with the mobility, has the plain mean. By convention here, the highest power factor is sought only where the Seebeck coefficient is at least 100 μV/K in size, and the highest zT at any doping. L = κₑ/σT is the Lorenz number, which tends to π²k²/3e² in a metal. The lattice's conductivity is the polymorph's mean from its phonons in the learned potential, with that calculation's limits, which grow when it is hot: 0.37 W/(m K) at 300 K, 0.24 W/(m K) at 600 K and 0.20 W/(m K) at 900 K.

With holes at 300 K, the tensors that AMSET returned give:

| Holes per cm³ | σ (S/cm) | S (μV/K) | S²σ (μW/(cm K²)) | κₑ (W/(m K)) | L (10⁻⁸ V²/K²) | zT |
| --- | --- | --- | --- | --- | --- | --- |
| 3×10¹⁷ | 0.141 | +702 | 0.0695 | 7.19×10⁻⁵ | 1.70 | 0.0057 |
| 10¹⁸ | 0.441 | +602 | 0.160 | 2.26×10⁻⁴ | 1.71 | 0.013 |
| 3×10¹⁸ | 1.24 | +510 | 0.323 | 6.44×10⁻⁴ | 1.73 | 0.026 |
| 10¹⁹ | 3.91 | +406 | 0.645 | 0.00206 | 1.76 | 0.052 |
| 3×10¹⁹ | 11.3 | +312 | 1.10 | 0.00602 | 1.77 | 0.089 |
| 10²⁰ | 35.4 | +219 | 1.70 | 0.0185 | 1.74 | 0.13 |
| 3×10²⁰ | 93.6 | +146 | 1.99 | 0.0477 | 1.70 | 0.14 |
| 10²¹ | 238 | +73 | 1.26 | 0.122 | 1.71 | 0.077 |

The power factor peaks, between those rows, at 2.00 μW/(cm K²), with 2.8×10²⁰ holes per cm³ and S = +151 μV/K. The coarser mesh gives 2.03. The figure of merit peaks, between those rows, at 0.147, with 2.3×10²⁰ holes per cm³ and S = +164 μV/K. The coarser mesh gives 0.149. The best row has zT = 1.99×10⁻⁴ W/(m K²) × 300 K / (0.0477 + 0.367) W/(m K) = 0.14.

With holes at 600 K, the tensors that AMSET returned give:

| Holes per cm³ | σ (S/cm) | S (μV/K) | S²σ (μW/(cm K²)) | κₑ (W/(m K)) | L (10⁻⁸ V²/K²) | zT |
| --- | --- | --- | --- | --- | --- | --- |
| 3×10¹⁷ | 0.0468 | +802 | 0.0301 | 3.33×10⁻⁵ | 1.19 | 0.0075 |
| 10¹⁸ | 0.151 | +699 | 0.0737 | 1.06×10⁻⁴ | 1.17 | 0.018 |
| 3×10¹⁸ | 0.434 | +606 | 0.159 | 3.02×10⁻⁴ | 1.16 | 0.039 |
| 10¹⁹ | 1.37 | +503 | 0.346 | 9.54×10⁻⁴ | 1.16 | 0.086 |
| 3×10¹⁹ | 3.92 | +409 | 0.655 | 0.00276 | 1.17 | 0.16 |
| 10²⁰ | 12.6 | +305 | 1.18 | 0.00900 | 1.19 | 0.28 |
| 3×10²⁰ | 36.1 | +213 | 1.64 | 0.0260 | 1.20 | 0.37 |
| 10²¹ | 101 | +118 | 1.42 | 0.0768 | 1.27 | 0.27 |

The power factor peaks, between those rows, at 1.69 μW/(cm K²), with 4.4×10²⁰ holes per cm³ and S = +182 μV/K. The coarser mesh gives 1.70. The figure of merit peaks, between those rows, at 0.370, with 3.4×10²⁰ holes per cm³ and S = +203 μV/K. The coarser mesh gives 0.372. The best row has zT = 1.64×10⁻⁴ W/(m K²) × 600 K / (0.0260 + 0.242) W/(m K) = 0.37.

With holes at 900 K, the tensors that AMSET returned give:

| Holes per cm³ | σ (S/cm) | S (μV/K) | S²σ (μW/(cm K²)) | κₑ (W/(m K)) | L (10⁻⁸ V²/K²) | zT |
| --- | --- | --- | --- | --- | --- | --- |
| 3×10¹⁷ | 0.0221 | +847 | 0.0159 | 2.02×10⁻⁵ | 1.01 | 0.0070 |
| 10¹⁸ | 0.0718 | +744 | 0.0398 | 6.21×10⁻⁵ | 0.96 | 0.018 |
| 3×10¹⁸ | 0.208 | +650 | 0.0879 | 1.77×10⁻⁴ | 0.95 | 0.039 |
| 10¹⁹ | 0.660 | +547 | 0.197 | 5.60×10⁻⁴ | 0.94 | 0.087 |
| 3×10¹⁹ | 1.89 | +452 | 0.387 | 0.00161 | 0.95 | 0.17 |
| 10²⁰ | 6.05 | +349 | 0.736 | 0.00525 | 0.96 | 0.32 |
| 3×10²⁰ | 17.5 | +254 | 1.13 | 0.0156 | 0.99 | 0.47 |
| 10²¹ | 51.8 | +155 | 1.24 | 0.0494 | 1.06 | 0.44 |

The power factor peaks, between those rows, at 1.28 μW/(cm K²), with 6.7×10²⁰ holes per cm³ and S = +188 μV/K. The coarser mesh gives 1.32. The figure of merit peaks, between those rows, at 0.493, with 5.1×10²⁰ holes per cm³ and S = +210 μV/K. The coarser mesh gives 0.506. The best row has zT = 1.13×10⁻⁴ W/(m K²) × 900 K / (0.0156 + 0.204) W/(m K) = 0.47.

With electrons at 300 K, the tensors that AMSET returned give:

| Electrons per cm³ | σ (S/cm) | S (μV/K) | S²σ (μW/(cm K²)) | κₑ (W/(m K)) | L (10⁻⁸ V²/K²) | zT |
| --- | --- | --- | --- | --- | --- | --- |
| 3×10¹⁷ | 0.934 | −524 | 0.256 | 4.55×10⁻⁴ | 1.62 | 0.021 |
| 10¹⁸ | 2.88 | −423 | 0.516 | 0.00142 | 1.64 | 0.042 |
| 3×10¹⁸ | 7.99 | −332 | 0.878 | 0.00400 | 1.67 | 0.071 |
| 10¹⁹ | 23.9 | −234 | 1.31 | 0.0122 | 1.70 | 0.10 |
| 3×10¹⁹ | 59.8 | −156 | 1.46 | 0.0311 | 1.73 | 0.11 |
| 10²⁰ | 136 | −92 | 1.14 | 0.0745 | 1.83 | 0.078 |
| 3×10²⁰ | 226 | −55 | 0.674 | 0.146 | 2.15 | 0.039 |
| 10²¹ | 336 | −54 | 0.964 | 0.276 | 2.74 | 0.045 |

The power factor peaks, between those rows, at 1.47 μW/(cm K²), with 2.6×10¹⁹ electrons per cm³ and S = −165 μV/K. The coarser mesh gives 1.52. The figure of merit peaks, between those rows, at 0.112, with 2.1×10¹⁹ electrons per cm³ and S = −179 μV/K. The coarser mesh gives 0.116. The best row has zT = 1.46×10⁻⁴ W/(m K²) × 300 K / (0.0311 + 0.367) W/(m K) = 0.11.

With electrons at 600 K, the tensors that AMSET returned give:

| Electrons per cm³ | σ (S/cm) | S (μV/K) | S²σ (μW/(cm K²)) | κₑ (W/(m K)) | L (10⁻⁸ V²/K²) | zT |
| --- | --- | --- | --- | --- | --- | --- |
| 3×10¹⁷ | 0.193 | −685 | 0.0907 | 2.06×10⁻⁴ | 1.78 | 0.023 |
| 10¹⁸ | 0.616 | −584 | 0.210 | 6.62×10⁻⁴ | 1.79 | 0.052 |
| 3×10¹⁸ | 1.75 | −492 | 0.425 | 0.00191 | 1.82 | 0.10 |
| 10¹⁹ | 5.48 | −391 | 0.837 | 0.00609 | 1.85 | 0.20 |
| 3×10¹⁹ | 15.3 | −299 | 1.37 | 0.0173 | 1.89 | 0.32 |
| 10²⁰ | 43.9 | −209 | 1.91 | 0.0515 | 1.96 | 0.39 |
| 3×10²⁰ | 99.4 | −146 | 2.13 | 0.126 | 2.11 | 0.35 |
| 10²¹ | 214 | −106 | 2.41 | 0.285 | 2.22 | 0.28 |

The power factor is highest at an end of the range that counts, where it is 2.41 μW/(cm K²), with 1.0×10²¹ electrons per cm³ and S = −106 μV/K. The coarser mesh gives 2.41. The figure of merit peaks, between those rows, at 0.392, with 1.1×10²⁰ electrons per cm³ and S = −204 μV/K. The coarser mesh gives 0.404. The best row has zT = 1.91×10⁻⁴ W/(m K²) × 600 K / (0.0515 + 0.242) W/(m K) = 0.39.

With electrons at 900 K, the tensors that AMSET returned give:

| Electrons per cm³ | σ (S/cm) | S (μV/K) | S²σ (μW/(cm K²)) | κₑ (W/(m K)) | L (10⁻⁸ V²/K²) | zT |
| --- | --- | --- | --- | --- | --- | --- |
| 3×10¹⁷ | 0.0795 | −780 | 0.0484 | 1.21×10⁻⁴ | 1.70 | 0.021 |
| 10¹⁸ | 0.258 | −679 | 0.119 | 3.93×10⁻⁴ | 1.70 | 0.052 |
| 3×10¹⁸ | 0.746 | −586 | 0.256 | 0.00114 | 1.70 | 0.11 |
| 10¹⁹ | 2.37 | −485 | 0.556 | 0.00366 | 1.72 | 0.24 |
| 3×10¹⁹ | 6.75 | −391 | 1.03 | 0.0106 | 1.74 | 0.43 |
| 10²⁰ | 20.9 | −291 | 1.78 | 0.0333 | 1.77 | 0.67 |
| 3×10²⁰ | 55.1 | −210 | 2.43 | 0.0890 | 1.80 | 0.75 |
| 10²¹ | 143 | −140 | 2.77 | 0.227 | 1.77 | 0.58 |

The power factor is highest at an end of the range that counts, where it is 2.77 μW/(cm K²), with 1.0×10²¹ electrons per cm³ and S = −140 μV/K. The coarser mesh gives 2.79. The figure of merit peaks, between those rows, at 0.751, with 2.4×10²⁰ electrons per cm³ and S = −225 μV/K. The coarser mesh gives 0.776. The best row has zT = 2.43×10⁻⁴ W/(m K²) × 900 K / (0.0890 + 0.204) W/(m K) = 0.75.

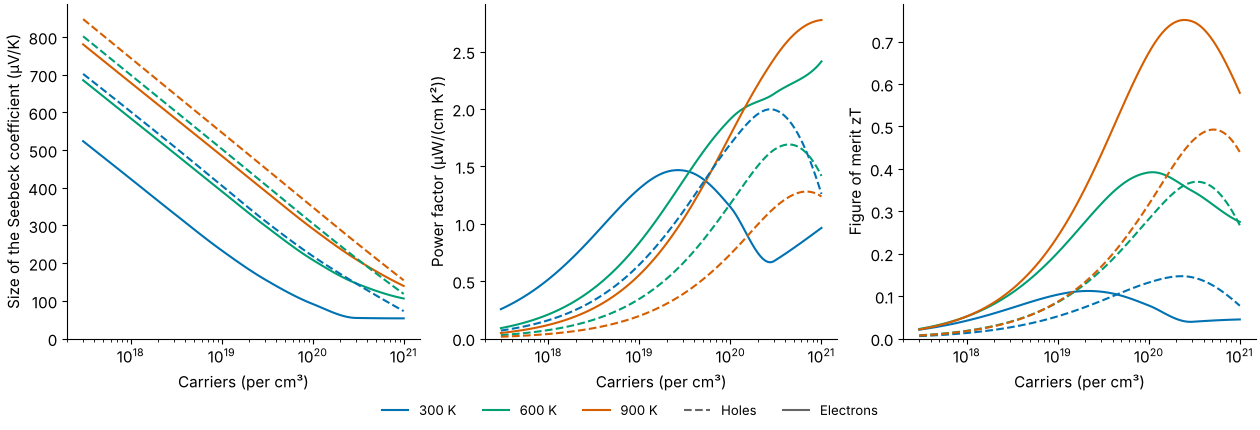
The Seebeck coefficient, power factor and figure of merit of Zn4HI7 (S24) against doping, for grains side by side, with calculated scattering rates. Each curve ends at 10²¹ per cm³, or sooner where the Fermi level lies too deep in the band for these sums. The free path is too short for the Boltzmann equation for holes at 600 and 900 K, and for electrons at 900 K.

### Limits

The error bar on a Seebeck coefficient from the bands alone is its largest change when a tenth of the k-points is left out of the fit. An error bar on a value with calculated scattering is its change on a coarser mesh. That covers the sampling alone, and not the functional or the model. The holes' coupling to polar phonons is α = 2.6, and AMSET's rates are only of the first order in it, so their mobility from the Boltzmann equation is rough. Along [1 1 2] the holes' mass is over 3, so their motion that way would be by hopping, and band transport's values along it aren't to be believed. At 600 and 900 K the holes' free path is no more than an atomic spacing, so the Boltzmann equation fails there, with all that rests on it. At 900 K the electrons' free path is no more than an atomic spacing, so the Boltzmann equation fails there, with all that rests on it. Two of the holes' bands meet within 0.1 eV of the edge. The series rounds such a crossing, which can move the mass by more than its error bar. Spin–orbit coupling is left out of S24, though heavy elements make up much of a band edge in the run that relaxed the cell, so that side's mass is uncertain. The error bar on zT also has that of the lattice's conductivity, 17% at 300 K and taken as the same share when hot, added in quadrature. A power factor is only as good as the mobility, whose limits it shares, and so is zT. The bands are taken as rigid, and as they are at 0 K. Whether the crystal can be doped so far, or survives these temperatures, isn't decided here.


A later run of AMSET, on a mesh fitted to the carriers' masses, replaces these mobilities, power factors and zT wherever it has
  values. It's printed at the end of the first output on this polymorph's mobility.

Further known sources of error: a numerical error that none of the above covers.